# Polymorphs under pressure: Er3Al4O4F13, polymorph S1

DFT here is VASP in r²SCAN+rVV10.

The nominal charges in Er3Al4O4F13 are Er +3, Al +3, O -2 and F -1.

## The polymorphs of Er3Al4O4F13 under pressure

Pressure favours the denser polymorph, since its free energy rises at a rate equal to its volume. All are counted from S1, which has the lowest free energy at 300 K among those calculated in DFT, though it need not have the lowest static energy. To first order, one that lies ΔF above it and differs in volume by ΔV overtakes it at P = −ΔF/ΔV, where one GPa times one Å³ is 6.2415 meV. The static energy ΔE gives a second estimate, without vibrations or the orderings' entropy.

No new runs are needed for this. A static energy is that of the polymorph's lowest state, as it was relaxed for the ranking in r²SCAN+rVV10, with the 4f shell of Er in the core, with no spin–orbit coupling, and a volume is the mean over its states by their shares at 300 K. The free energies are those of the polymorphs' ranking, which adds the learned potential's harmonic vibrations and the orderings' entropy to DFT's energies. A relaxation settles a volume only roughly, so a ΔV within a chosen 0.5%, here 0.056 Å³/atom, is taken to leave the crossing unresolved.

| polymorph | volume (Å³/atom) | ΔV (Å³/atom) | ΔF at 300 K (meV/atom) | static ΔE (meV/atom) | crossing at 300 K (GPa) | static crossing (GPa) |
| --- | --- | --- | --- | --- | --- | --- |
| S1 | 11.109 | 0.000 | 0.00 | 0.00 | — | — |
| S3 | 11.001 | -0.108 | +0.72 | +0.18 | 1.07 | 0.27 |
| F2 | 11.373 | +0.264 | +5.73 | +5.22 | none | none |
| S2 | 12.123 | +1.014 | +10.20 | +11.55 | none | none |
| S19 | 12.423 | +1.314 | +12.89 | +15.23 | none | none |
| S10 | 12.256 | +1.147 | +14.25 | +16.31 | none | none |
| F3 | 11.953 | +0.844 | +16.88 | +17.36 | none | none |
| S26 | 12.941 | +1.832 | +18.54 | +23.90 | none | none |
| S20 | 12.264 | +1.155 | +19.09 | +20.87 | none | none |
| S48 | 12.726 | +1.617 | +23.45 | +28.99 | none | none |
| S80 | 12.556 | +1.447 | +26.76 | +32.42 | none | none |
| S265 | 12.316 | +1.207 | +26.83 | +32.38 | none | none |

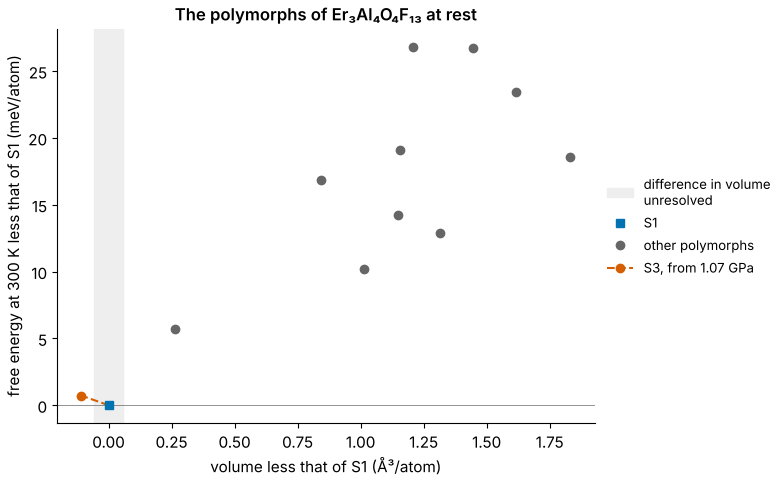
Each polymorph's free energy at 300 K against its static volume, both counted from those of S1. Pressure favours the points to the left. A dashed line leads to each polymorph that takes over, and its steepness is proportional to the pressure at which it does.

First order neglects that two polymorphs may compress differently, so it holds only at a pressure that is small beside the bulk modulus. That of S1 is 89.1 GPa, and the order is followed to a fifth of it, 17.8 GPa. At 300 K, S3 takes over from S1 at 0.72/(0.108 × 6.2415) = 1.07 GPa. Moving their difference in volume by 0.056 either way makes that 0.70 to 2.22 GPa, and each meV per atom of error in their free energies moves it by 1.48 GPa.

### How far to trust it

The thermal terms are the learned potential's and harmonic, which is poor for a polymorph with soft modes, and nothing here measures their error. The volumes are static ones at rest, so thermal expansion is left out. Only polymorphs that were calculated in DFT are compared, so a denser one that is high at rest would be missed, and so would decomposition into other compounds.
